# Valence photoemission: Zn3Ga8Co, polymorph F2 (part 2 of 2)

Calculated with VASP (r²SCAN).

Zn3Ga8Co is treated as an alloy, with no charges.

## ZnGa, a competing phase

The peaks at 1.5 keV are below. A peak's place in LAK is the energy that has the same share of the electrons above it.

| Phase | Binding energy (eV) | In LAK (eV) | Height (b/eV per atom) | Made of |
| --- | --- | --- | --- | --- |
| ZnGa | 1.7 ± 0.1 | 1.8 | 147 | Ga p 33%, Zn p 20%, Ga s 17%, Zn s 13%, Zn d 11% |
| ZnGa | 4.5 ± 0.1 | 4.6 | 135 | Ga s 28%, Zn d 21%, Ga p 19%, Zn s 18%, Zn p 11% |
| ZnGa | 7.8 ± 0.1 | 7.9 | 4240 | Zn d 98% |
| ZnGa | 15.4 ± 0.1 | 15.5 | 9540 | Ga d 100% |

## ZnGa11Co4, a competing phase

In r²SCAN, on a 6×6×6 mesh, the Fermi level is at 8.2024 eV. The settings and the last cycles are below, and then, as a sample of VASP's projections, those of the highest filled band at the first k-point. The atoms are 4 Co, 1 Zn, 11 Ga, in that order.

```
ENCUT = 500
ISMEAR = 0
SIGMA = 0.1
METAGGA = R2SCAN
LORBIT = 1
RWIGS = 1.26 1.22 1.22

       N       E                     dE             d eps       ncg     rms          rms(c)
DAV:  31    -0.195229679783E+03   -0.25833E-03   -0.24010E-04 20376   0.132E-01    0.322E-01
DAV:  32    -0.195229666970E+03    0.12812E-04   -0.83593E-05 18800   0.111E-01
   1 F= -.19522967E+03 E0= -.19521355E+03  d E =-.322364E-01

band   114 # energy    8.17806012 # occ.  1.26981711
ion      s     py     pz     px    dxy    dyz    dz2    dxz  x2-y2  fy3x2   fxyz   fyz2    fz3   fxz2   fzx2    fx3    tot
    1  0.000  0.000  0.001  0.000  0.000  0.000  0.075  0.028  0.001  0.000  0.000  0.000  0.000  0.000  0.000  0.000  0.106
    2  0.000  0.000  0.001  0.000  0.000  0.000  0.075  0.028  0.001  0.000  0.000  0.000  0.000  0.000  0.000  0.000  0.106
    3  0.001  0.000  0.000  0.000  0.000  0.000  0.057  0.092  0.050  0.000  0.000  0.000  0.000  0.000  0.000  0.000  0.200
    4  0.001  0.000  0.000  0.000  0.000  0.000  0.057  0.092  0.050  0.000  0.000  0.000  0.000  0.000  0.000  0.000  0.200
    5  0.000  0.000  0.001  0.015  0.000  0.000  0.000  0.000  0.000  0.000  0.000  0.000  0.000  0.000  0.000  0.000  0.016
    6  0.000  0.001  0.004  0.001  0.001  0.000  0.000  0.000  0.000  0.000  0.000  0.000  0.000  0.000  0.000  0.000  0.007
    7  0.000  0.001  0.004  0.001  0.001  0.000  0.000  0.000  0.000  0.000  0.000  0.000  0.000  0.000  0.000  0.000  0.007
    8  0.002  0.002  0.003  0.000  0.001  0.000  0.000  0.000  0.000  0.000  0.000  0.000  0.000  0.000  0.000  0.000  0.009
    9  0.002  0.002  0.003  0.000  0.001  0.000  0.000  0.000  0.000  0.000  0.000  0.000  0.000  0.000  0.000  0.000  0.009
   10  0.000  0.001  0.004  0.001  0.001  0.000  0.000  0.000  0.000  0.000  0.000  0.000  0.000  0.000  0.000  0.000  0.007
   11  0.000  0.001  0.004  0.001  0.001  0.000  0.000  0.000  0.000  0.000  0.000  0.000  0.000  0.000  0.000  0.000  0.007
   12  0.002  0.002  0.003  0.000  0.001  0.000  0.000  0.000  0.000  0.000  0.000  0.000  0.000  0.000  0.000  0.000  0.009
   13  0.002  0.002  0.003  0.000  0.001  0.000  0.000  0.000  0.000  0.000  0.000  0.000  0.000  0.000  0.000  0.000  0.009
   14  0.000  0.000  0.003  0.032  0.000  0.000  0.000  0.000  0.000  0.000  0.000  0.000  0.000  0.000  0.000  0.000  0.035
   15  0.000  0.000  0.000  0.001  0.000  0.000  0.000  0.000  0.000  0.000  0.000  0.000  0.000  0.000  0.000  0.000  0.001
   16  0.000  0.000  0.007  0.002  0.000  0.000  0.000  0.000  0.000  0.000  0.000  0.000  0.000  0.000  0.000  0.000  0.009
tot    0.009  0.012  0.042  0.053  0.006  0.000  0.266  0.241  0.102  0.000  0.000  0.001  0.000  0.001  0.002  0.001  0.736
```

In LAK, on a 6×6×6 mesh, the Fermi level is at 8.5766 eV. The settings and the last cycles are below, and then, as a sample of VASP's projections, those of the highest filled band at the first k-point. The atoms are 4 Co, 1 Zn, 11 Ga, in that order.

```
ENCUT = 500
ISMEAR = 0
SIGMA = 0.1
METAGGA = LAK
LORBIT = 1
RWIGS = 1.26 1.22 1.22

       N       E                     dE             d eps       ncg     rms          rms(c)
DAV:  17     0.181641933268E+03   -0.64474E-04   -0.29927E-05 16680   0.874E-02    0.303E-03
DAV:  18     0.181641948915E+03    0.15648E-04   -0.15940E-05 14832   0.705E-02
   1 F= 0.18164195E+03 E0= 0.18165760E+03  d E =-.313014E-01

band   114 # energy    8.53979532 # occ.  1.39728069
ion      s     py     pz     px    dxy    dyz    dz2    dxz  x2-y2  fy3x2   fxyz   fyz2    fz3   fxz2   fzx2    fx3    tot
    1  0.000  0.000  0.001  0.000  0.000  0.000  0.075  0.027  0.001  0.000  0.000  0.000  0.000  0.000  0.000  0.000  0.104
    2  0.000  0.000  0.001  0.000  0.000  0.000  0.075  0.027  0.001  0.000  0.000  0.000  0.000  0.000  0.000  0.000  0.104
    3  0.001  0.000  0.000  0.000  0.000  0.000  0.055  0.097  0.051  0.000  0.000  0.000  0.000  0.000  0.000  0.000  0.205
    4  0.001  0.000  0.000  0.000  0.000  0.000  0.055  0.097  0.051  0.000  0.000  0.000  0.000  0.000  0.000  0.000  0.205
    5  0.000  0.000  0.000  0.015  0.000  0.000  0.000  0.000  0.000  0.000  0.000  0.000  0.000  0.000  0.000  0.000  0.015
    6  0.000  0.001  0.004  0.001  0.001  0.000  0.000  0.000  0.000  0.000  0.000  0.000  0.000  0.000  0.000  0.000  0.006
    7  0.000  0.001  0.004  0.001  0.001  0.000  0.000  0.000  0.000  0.000  0.000  0.000  0.000  0.000  0.000  0.000  0.006
    8  0.001  0.002  0.003  0.000  0.001  0.000  0.000  0.000  0.000  0.000  0.000  0.000  0.000  0.000  0.000  0.000  0.008
    9  0.001  0.002  0.003  0.000  0.001  0.000  0.000  0.000  0.000  0.000  0.000  0.000  0.000  0.000  0.000  0.000  0.008
   10  0.000  0.001  0.004  0.001  0.001  0.000  0.000  0.000  0.000  0.000  0.000  0.000  0.000  0.000  0.000  0.000  0.006
   11  0.000  0.001  0.004  0.001  0.001  0.000  0.000  0.000  0.000  0.000  0.000  0.000  0.000  0.000  0.000  0.000  0.006
   12  0.001  0.002  0.003  0.000  0.001  0.000  0.000  0.000  0.000  0.000  0.000  0.000  0.000  0.000  0.000  0.000  0.008
   13  0.001  0.002  0.003  0.000  0.001  0.000  0.000  0.000  0.000  0.000  0.000  0.000  0.000  0.000  0.000  0.000  0.008
   14  0.000  0.000  0.003  0.032  0.000  0.000  0.000  0.000  0.000  0.000  0.000  0.000  0.000  0.000  0.000  0.000  0.034
   15  0.000  0.000  0.000  0.001  0.000  0.000  0.000  0.000  0.000  0.000  0.000  0.000  0.000  0.000  0.000  0.000  0.001
   16  0.000  0.000  0.007  0.002  0.000  0.000  0.000  0.000  0.000  0.000  0.000  0.000  0.000  0.000  0.000  0.000  0.010
tot    0.008  0.012  0.041  0.052  0.006  0.001  0.261  0.249  0.103  0.000  0.000  0.001  0.000  0.001  0.002  0.001  0.738
```

The filled states of r²SCAN, per eV and atom, summed from VASP's projections with a Gaussian of standard deviation 0.15 eV, and the two spectra in barns per eV and atom, are below. Rows with next to no filled states are left out.

| Binding energy (eV) | Co s | Co p | Co d | Zn s | Zn p | Zn d | Ga s | Ga p | Ga d | At 1.5 keV | At 6 keV |
| --- | --- | --- | --- | --- | --- | --- | --- | --- | --- | --- | --- |
| -0.4 | 0.000 | 0.000 | 0.001 | 0.000 | 0.000 | 0.000 | 0.000 | 0.000 | 0.000 | 12.8 | 0.141 |
| -0.2 | 0.000 | 0.000 | 0.027 | 0.000 | 0.000 | 0.000 | 0.001 | 0.005 | 0.001 | 44.8 | 0.48 |
| 0.0 | 0.000 | 0.001 | 0.137 | 0.000 | 0.002 | 0.001 | 0.004 | 0.025 | 0.003 | 94.1 | 0.976 |
| 0.2 | 0.001 | 0.002 | 0.237 | 0.000 | 0.002 | 0.001 | 0.005 | 0.039 | 0.004 | 120 | 1.22 |
| 0.4 | 0.000 | 0.001 | 0.135 | 0.000 | 0.001 | 0.001 | 0.002 | 0.021 | 0.002 | 99.7 | 1.02 |
| 0.6 | 0.000 | 0.002 | 0.035 | 0.001 | 0.000 | 0.000 | 0.002 | 0.007 | 0.001 | 82.7 | 0.93 |
| 0.8 | 0.000 | 0.007 | 0.084 | 0.001 | 0.001 | 0.001 | 0.004 | 0.019 | 0.004 | 133 | 1.51 |
| 1.0 | 0.001 | 0.018 | 0.297 | 0.002 | 0.004 | 0.002 | 0.009 | 0.052 | 0.010 | 248 | 2.6 |
| 1.2 | 0.001 | 0.025 | 0.585 | 0.003 | 0.005 | 0.004 | 0.012 | 0.077 | 0.016 | 349 | 3.46 |
| 1.4 | 0.001 | 0.020 | 0.521 | 0.002 | 0.003 | 0.003 | 0.011 | 0.061 | 0.014 | 386 | 3.73 |
| 1.6 | 0.002 | 0.023 | 0.424 | 0.002 | 0.003 | 0.002 | 0.012 | 0.056 | 0.011 | 437 | 4.1 |
| 1.8 | 0.003 | 0.029 | 0.839 | 0.003 | 0.006 | 0.003 | 0.014 | 0.080 | 0.020 | 568 | 5.06 |
| 2.0 | 0.004 | 0.027 | 1.166 | 0.004 | 0.007 | 0.006 | 0.015 | 0.100 | 0.025 | 685 | 6.01 |
| 2.2 | 0.005 | 0.028 | 1.060 | 0.005 | 0.006 | 0.007 | 0.019 | 0.112 | 0.024 | 683 | 6.3 |
| 2.4 | 0.004 | 0.027 | 0.746 | 0.004 | 0.006 | 0.007 | 0.020 | 0.105 | 0.019 | 589 | 5.96 |
| 2.6 | 0.004 | 0.025 | 0.571 | 0.003 | 0.005 | 0.005 | 0.019 | 0.102 | 0.015 | 486 | 5.5 |
| 2.8 | 0.005 | 0.023 | 0.462 | 0.003 | 0.004 | 0.005 | 0.021 | 0.103 | 0.013 | 408 | 5.23 |
| 3.0 | 0.008 | 0.019 | 0.347 | 0.004 | 0.004 | 0.005 | 0.025 | 0.099 | 0.011 | 344 | 5.05 |
| 3.2 | 0.012 | 0.015 | 0.257 | 0.004 | 0.004 | 0.004 | 0.026 | 0.087 | 0.010 | 281 | 4.71 |
| 3.4 | 0.012 | 0.010 | 0.170 | 0.004 | 0.003 | 0.003 | 0.024 | 0.063 | 0.007 | 225 | 4.25 |
| 3.6 | 0.012 | 0.007 | 0.120 | 0.004 | 0.003 | 0.002 | 0.023 | 0.051 | 0.006 | 193 | 4.09 |
| 3.8 | 0.016 | 0.008 | 0.130 | 0.005 | 0.003 | 0.003 | 0.031 | 0.062 | 0.007 | 189 | 4.38 |
| 4.0 | 0.016 | 0.009 | 0.122 | 0.005 | 0.003 | 0.003 | 0.037 | 0.064 | 0.007 | 188 | 4.69 |
| 4.2 | 0.014 | 0.008 | 0.092 | 0.005 | 0.002 | 0.003 | 0.041 | 0.052 | 0.006 | 177 | 4.78 |
| 4.4 | 0.010 | 0.008 | 0.074 | 0.006 | 0.002 | 0.004 | 0.049 | 0.042 | 0.006 | 165 | 4.83 |
| 4.6 | 0.008 | 0.008 | 0.063 | 0.007 | 0.001 | 0.005 | 0.056 | 0.036 | 0.006 | 156 | 4.92 |
| 4.8 | 0.007 | 0.007 | 0.053 | 0.007 | 0.001 | 0.005 | 0.057 | 0.032 | 0.005 | 153 | 5.06 |
| 5.0 | 0.007 | 0.008 | 0.048 | 0.005 | 0.001 | 0.006 | 0.065 | 0.030 | 0.006 | 156 | 5.33 |
| 5.2 | 0.008 | 0.009 | 0.050 | 0.004 | 0.002 | 0.008 | 0.078 | 0.034 | 0.006 | 157 | 5.5 |
| 5.4 | 0.007 | 0.008 | 0.037 | 0.003 | 0.001 | 0.007 | 0.067 | 0.030 | 0.005 | 148 | 5.27 |
| 5.6 | 0.007 | 0.008 | 0.028 | 0.004 | 0.001 | 0.008 | 0.059 | 0.027 | 0.004 | 137 | 4.96 |
| 5.8 | 0.006 | 0.008 | 0.023 | 0.004 | 0.001 | 0.009 | 0.061 | 0.023 | 0.004 | 134 | 4.98 |
| 6.0 | 0.006 | 0.009 | 0.022 | 0.003 | 0.001 | 0.012 | 0.074 | 0.021 | 0.005 | 142 | 5.33 |
| 6.2 | 0.007 | 0.010 | 0.022 | 0.002 | 0.001 | 0.015 | 0.082 | 0.022 | 0.005 | 153 | 5.74 |
| 6.4 | 0.006 | 0.011 | 0.020 | 0.002 | 0.001 | 0.020 | 0.088 | 0.023 | 0.005 | 158 | 5.89 |
| 6.6 | 0.006 | 0.010 | 0.016 | 0.002 | 0.001 | 0.022 | 0.082 | 0.020 | 0.005 | 154 | 5.63 |
| 6.8 | 0.006 | 0.009 | 0.011 | 0.001 | 0.001 | 0.024 | 0.069 | 0.016 | 0.004 | 149 | 5.19 |
| 7.0 | 0.006 | 0.008 | 0.008 | 0.002 | 0.001 | 0.036 | 0.063 | 0.015 | 0.004 | 167 | 5.08 |
| 7.2 | 0.007 | 0.009 | 0.008 | 0.002 | 0.002 | 0.068 | 0.072 | 0.018 | 0.004 | 241 | 5.47 |
| 7.4 | 0.008 | 0.009 | 0.007 | 0.002 | 0.002 | 0.173 | 0.068 | 0.018 | 0.004 | 428 | 6.3 |
| 7.6 | 0.007 | 0.008 | 0.008 | 0.002 | 0.001 | 0.594 | 0.058 | 0.016 | 0.004 | 714 | 7.53 |
| 7.8 | 0.007 | 0.009 | 0.012 | 0.003 | 0.001 | 0.996 | 0.062 | 0.017 | 0.005 | 881 | 8.43 |
| 8.0 | 0.007 | 0.010 | 0.010 | 0.003 | 0.001 | 0.639 | 0.076 | 0.017 | 0.005 | 740 | 7.97 |
| 8.2 | 0.006 | 0.009 | 0.005 | 0.003 | 0.001 | 0.193 | 0.071 | 0.014 | 0.004 | 443 | 6.56 |
| 8.4 | 0.008 | 0.008 | 0.003 | 0.002 | 0.001 | 0.050 | 0.069 | 0.013 | 0.003 | 229 | 5.37 |
| 8.6 | 0.009 | 0.007 | 0.002 | 0.002 | 0.001 | 0.021 | 0.065 | 0.013 | 0.003 | 136 | 4.61 |
| 8.8 | 0.008 | 0.005 | 0.002 | 0.003 | 0.001 | 0.009 | 0.049 | 0.010 | 0.002 | 102 | 4.12 |
| 9.0 | 0.010 | 0.005 | 0.001 | 0.003 | 0.001 | 0.005 | 0.052 | 0.010 | 0.002 | 91.3 | 4.01 |
| 9.2 | 0.012 | 0.005 | 0.001 | 0.002 | 0.001 | 0.004 | 0.059 | 0.011 | 0.002 | 87.6 | 3.99 |
| 9.4 | 0.010 | 0.004 | 0.001 | 0.002 | 0.001 | 0.003 | 0.050 | 0.009 | 0.002 | 79 | 3.67 |
| 9.6 | 0.009 | 0.003 | 0.001 | 0.001 | 0.001 | 0.001 | 0.041 | 0.007 | 0.001 | 69.1 | 3.27 |
| 9.8 | 0.009 | 0.002 | 0.000 | 0.001 | 0.000 | 0.001 | 0.039 | 0.006 | 0.001 | 65.7 | 3.16 |
| 10.0 | 0.011 | 0.002 | 0.000 | 0.002 | 0.000 | 0.001 | 0.045 | 0.006 | 0.001 | 68.5 | 3.35 |
| 10.2 | 0.013 | 0.002 | 0.001 | 0.002 | 0.000 | 0.001 | 0.052 | 0.007 | 0.002 | 70 | 3.46 |
| 10.4 | 0.011 | 0.002 | 0.000 | 0.002 | 0.000 | 0.000 | 0.042 | 0.005 | 0.001 | 66 | 3.29 |
| 10.6 | 0.010 | 0.001 | 0.000 | 0.002 | 0.000 | 0.000 | 0.042 | 0.004 | 0.001 | 60.8 | 3.07 |
| 10.8 | 0.010 | 0.001 | 0.000 | 0.002 | 0.000 | 0.000 | 0.039 | 0.003 | 0.001 | 56.8 | 2.89 |
| 11.0 | 0.010 | 0.001 | 0.000 | 0.002 | 0.000 | 0.000 | 0.039 | 0.003 | 0.001 | 52 | 2.67 |
| 11.2 | 0.008 | 0.001 | 0.000 | 0.001 | 0.000 | 0.000 | 0.031 | 0.002 | 0.001 | 45.4 | 2.35 |
| 11.4 | 0.007 | 0.000 | 0.000 | 0.001 | 0.000 | 0.000 | 0.027 | 0.001 | 0.001 | 39.1 | 2.05 |
| 11.6 | 0.007 | 0.000 | 0.000 | 0.001 | 0.000 | 0.000 | 0.027 | 0.001 | 0.001 | 33 | 1.74 |
| 11.8 | 0.004 | 0.000 | 0.000 | 0.001 | 0.000 | 0.000 | 0.018 | 0.000 | 0.000 | 24.6 | 1.3 |
| 12.0 | 0.003 | 0.000 | 0.000 | 0.001 | 0.000 | 0.000 | 0.011 | 0.000 | 0.000 | 15 | 0.798 |
| 12.2 | 0.001 | 0.000 | 0.000 | 0.000 | 0.000 | 0.000 | 0.003 | 0.000 | 0.000 | 6.84 | 0.365 |
| 14.6 | 0.000 | 0.000 | 0.000 | 0.000 | 0.000 | 0.000 | 0.000 | 0.000 | 0.001 | 244 | 1.23 |
| 14.8 | 0.000 | 0.000 | 0.000 | 0.000 | 0.000 | 0.000 | 0.000 | 0.000 | 0.087 | 1440 | 7.28 |
| 15.0 | 0.000 | 0.001 | 0.001 | 0.000 | 0.000 | 0.000 | 0.000 | 0.000 | 1.699 | 4960 | 25.1 |
| 15.2 | 0.002 | 0.004 | 0.007 | 0.000 | 0.000 | 0.000 | 0.002 | 0.000 | 8.170 | 10200 | 51.9 |
| 15.4 | 0.005 | 0.008 | 0.011 | 0.000 | 0.000 | 0.001 | 0.005 | 0.001 | 12.359 | 13100 | 66.4 |
| 15.6 | 0.006 | 0.006 | 0.008 | 0.000 | 0.000 | 0.000 | 0.005 | 0.001 | 8.418 | 10700 | 54.2 |
| 15.8 | 0.002 | 0.001 | 0.002 | 0.000 | 0.000 | 0.000 | 0.002 | 0.000 | 2.558 | 5580 | 28.3 |
| 16.0 | 0.000 | 0.000 | 0.000 | 0.000 | 0.000 | 0.000 | 0.000 | 0.000 | 0.215 | 1840 | 9.33 |
| 16.2 | 0.000 | 0.000 | 0.000 | 0.000 | 0.000 | 0.000 | 0.000 | 0.000 | 0.004 | 366 | 1.86 |

The peaks at 1.5 keV are below. A peak's place in LAK is the energy that has the same share of the electrons above it.

| Phase | Binding energy (eV) | In LAK (eV) | Height (b/eV per atom) | Made of |
| --- | --- | --- | --- | --- |
| ZnGa11Co4 | 2.1 ± 0.1 | 2.2 | 700 | Co d 74%, Ga p 13% |
| ZnGa11Co4 | 7.8 ± 0.1 | 7.9 | 881 | Zn d 87% |
| ZnGa11Co4 | 15.4 ± 0.1 | 15.5 | 13100 | Ga d 100% |

## Ga, a competing phase

In r²SCAN, on a 10×10×8 mesh, the Fermi level is at 6.6797 eV. The settings and the last cycles are below, and then, as a sample of VASP's projections, those of the highest filled band at the first k-point. The atoms are 4 Ga, in that order.

```
ENCUT = 500
ISMEAR = 0
SIGMA = 0.1
METAGGA = R2SCAN
LORBIT = 1
RWIGS = 1.22

       N       E                     dE             d eps       ncg     rms          rms(c)
DAV:  12    -0.457840123219E+02   -0.35333E-04   -0.17378E-06  9289   0.104E-02    0.221E-02
DAV:  13    -0.457840085454E+02    0.37765E-05   -0.69349E-07  7982   0.100E-02
   1 F= -.45784009E+02 E0= -.45781623E+02  d E =-.477088E-02

band    26 # energy    5.84888666 # occ.  2.00000000
ion      s     py     pz     px    dxy    dyz    dz2    dxz  x2-y2    tot
    1  0.000  0.102  0.000  0.000  0.000  0.000  0.001  0.000  0.003  0.108
    2  0.000  0.102  0.000  0.000  0.000  0.000  0.001  0.000  0.003  0.108
    3  0.000  0.102  0.000  0.000  0.000  0.000  0.001  0.000  0.003  0.108
    4  0.000  0.102  0.000  0.000  0.000  0.000  0.001  0.000  0.003  0.108
tot    0.000  0.409  0.001  0.000  0.000  0.001  0.005  0.000  0.013  0.430
```

In LAK, on a 10×10×8 mesh, the Fermi level is at 7.0187 eV. The settings and the last cycles are below, and then, as a sample of VASP's projections, those of the highest filled band at the first k-point. The atoms are 4 Ga, in that order.

```
ENCUT = 500
ISMEAR = 0
SIGMA = 0.1
METAGGA = LAK
LORBIT = 1
RWIGS = 1.22

       N       E                     dE             d eps       ncg     rms          rms(c)
DAV:  19     0.542978968721E+02    0.76626E-05   -0.46767E-07  7629   0.423E-03    0.117E-03
DAV:  20     0.542978982517E+02    0.13796E-05   -0.36387E-07  7210   0.327E-03
   1 F= 0.54297898E+02 E0= 0.54299757E+02  d E =-.371652E-02

band    26 # energy    6.15639004 # occ.  2.00000000
ion      s     py     pz     px    dxy    dyz    dz2    dxz  x2-y2    tot
    1  0.000  0.102  0.000  0.000  0.000  0.000  0.001  0.000  0.003  0.107
    2  0.000  0.102  0.000  0.000  0.000  0.000  0.001  0.000  0.003  0.107
    3  0.000  0.102  0.000  0.000  0.000  0.000  0.001  0.000  0.003  0.107
    4  0.000  0.102  0.000  0.000  0.000  0.000  0.001  0.000  0.003  0.107
tot    0.000  0.408  0.001  0.000  0.000  0.001  0.006  0.000  0.014  0.429
```

The filled states of r²SCAN, per eV and atom, summed from VASP's projections with a Gaussian of standard deviation 0.15 eV, and the two spectra in barns per eV and atom, are below. Rows with next to no filled states are left out.

| Binding energy (eV) | Ga s | Ga p | Ga d | At 1.5 keV | At 6 keV |
| --- | --- | --- | --- | --- | --- |
| -0.4 | 0.000 | 0.001 | 0.000 | 6.4 | 0.167 |
| -0.2 | 0.002 | 0.009 | 0.001 | 22.2 | 0.582 |
| 0.0 | 0.009 | 0.037 | 0.005 | 50.7 | 1.34 |
| 0.2 | 0.017 | 0.067 | 0.008 | 83.8 | 2.22 |
| 0.4 | 0.022 | 0.092 | 0.010 | 110 | 2.9 |
| 0.6 | 0.020 | 0.109 | 0.010 | 126 | 3.28 |
| 0.8 | 0.018 | 0.110 | 0.009 | 138 | 3.6 |
| 1.0 | 0.026 | 0.123 | 0.011 | 158 | 4.2 |
| 1.2 | 0.035 | 0.153 | 0.012 | 185 | 4.99 |
| 1.4 | 0.042 | 0.179 | 0.014 | 201 | 5.46 |
| 1.6 | 0.037 | 0.169 | 0.013 | 192 | 5.21 |
| 1.8 | 0.025 | 0.130 | 0.010 | 170 | 4.62 |
| 2.0 | 0.029 | 0.116 | 0.009 | 158 | 4.43 |
| 2.2 | 0.044 | 0.127 | 0.010 | 155 | 4.56 |
| 2.4 | 0.044 | 0.102 | 0.009 | 145 | 4.43 |
| 2.6 | 0.036 | 0.079 | 0.007 | 133 | 4.22 |
| 2.8 | 0.046 | 0.087 | 0.008 | 133 | 4.37 |
| 3.0 | 0.054 | 0.087 | 0.008 | 139 | 4.72 |
| 3.2 | 0.057 | 0.080 | 0.008 | 143 | 4.99 |
| 3.4 | 0.066 | 0.083 | 0.008 | 143 | 5.12 |
| 3.6 | 0.062 | 0.069 | 0.007 | 136 | 5.01 |
| 3.8 | 0.064 | 0.061 | 0.007 | 123 | 4.7 |
| 4.0 | 0.057 | 0.044 | 0.005 | 110 | 4.38 |
| 4.2 | 0.053 | 0.030 | 0.005 | 110 | 4.52 |
| 4.4 | 0.086 | 0.046 | 0.007 | 123 | 5.17 |
| 4.6 | 0.085 | 0.046 | 0.007 | 131 | 5.58 |
| 4.8 | 0.079 | 0.041 | 0.006 | 132 | 5.63 |
| 5.0 | 0.088 | 0.043 | 0.007 | 131 | 5.66 |
| 5.2 | 0.083 | 0.038 | 0.006 | 130 | 5.66 |
| 5.4 | 0.083 | 0.039 | 0.006 | 133 | 5.81 |
| 5.6 | 0.093 | 0.040 | 0.006 | 143 | 6.29 |
| 5.8 | 0.115 | 0.046 | 0.007 | 149 | 6.63 |
| 6.0 | 0.101 | 0.039 | 0.007 | 138 | 6.16 |
| 6.2 | 0.070 | 0.026 | 0.005 | 119 | 5.34 |
| 6.4 | 0.074 | 0.027 | 0.005 | 112 | 5.09 |
| 6.6 | 0.089 | 0.028 | 0.005 | 115 | 5.3 |
| 6.8 | 0.086 | 0.024 | 0.005 | 117 | 5.43 |
| 7.0 | 0.084 | 0.021 | 0.005 | 119 | 5.56 |
| 7.2 | 0.096 | 0.023 | 0.006 | 125 | 5.88 |
| 7.4 | 0.105 | 0.025 | 0.006 | 128 | 6.04 |
| 7.6 | 0.096 | 0.022 | 0.006 | 121 | 5.73 |
| 7.8 | 0.079 | 0.017 | 0.005 | 110 | 5.24 |
| 8.0 | 0.083 | 0.018 | 0.005 | 103 | 4.93 |
| 8.2 | 0.072 | 0.015 | 0.004 | 101 | 4.84 |
| 8.4 | 0.083 | 0.017 | 0.004 | 103 | 4.97 |
| 8.6 | 0.090 | 0.017 | 0.004 | 103 | 5.01 |
| 8.8 | 0.074 | 0.014 | 0.004 | 97.2 | 4.75 |
| 9.0 | 0.073 | 0.012 | 0.003 | 92.4 | 4.54 |
| 9.2 | 0.073 | 0.012 | 0.003 | 93.3 | 4.62 |
| 9.4 | 0.086 | 0.013 | 0.003 | 96.6 | 4.82 |
| 9.6 | 0.081 | 0.011 | 0.003 | 96.2 | 4.83 |
| 9.8 | 0.079 | 0.010 | 0.003 | 91.9 | 4.65 |
| 10.0 | 0.076 | 0.009 | 0.003 | 84.7 | 4.32 |
| 10.2 | 0.060 | 0.006 | 0.002 | 77.5 | 3.99 |
| 10.4 | 0.071 | 0.006 | 0.002 | 72.6 | 3.77 |
| 10.6 | 0.059 | 0.005 | 0.001 | 65.4 | 3.43 |
| 10.8 | 0.048 | 0.003 | 0.001 | 57.1 | 3.02 |
| 11.0 | 0.050 | 0.003 | 0.001 | 50.5 | 2.7 |
| 11.2 | 0.040 | 0.002 | 0.000 | 43.1 | 2.33 |
| 11.4 | 0.033 | 0.001 | 0.000 | 33.7 | 1.83 |
| 11.6 | 0.022 | 0.000 | 0.000 | 22.7 | 1.24 |
| 11.8 | 0.009 | 0.000 | 0.000 | 11.8 | 0.652 |
| 12.0 | 0.001 | 0.000 | 0.000 | 4.32 | 0.238 |
| 14.4 | 0.000 | 0.000 | 0.001 | 240 | 1.21 |
| 14.6 | 0.000 | 0.000 | 0.079 | 1450 | 7.31 |
| 14.8 | 0.000 | 0.001 | 1.663 | 5130 | 26 |
| 15.0 | 0.004 | 0.003 | 8.310 | 11200 | 56.8 |
| 15.2 | 0.011 | 0.007 | 13.597 | 16200 | 82.1 |
| 15.4 | 0.015 | 0.009 | 13.464 | 16500 | 83.7 |
| 15.6 | 0.010 | 0.007 | 9.333 | 12000 | 60.8 |
| 15.8 | 0.002 | 0.002 | 2.236 | 5820 | 29.6 |
| 16.0 | 0.000 | 0.000 | 0.123 | 1760 | 8.93 |
| 16.2 | 0.000 | 0.000 | 0.001 | 312 | 1.59 |

The peaks at 1.5 keV are below. A peak's place in LAK is the energy that has the same share of the electrons above it.

| Phase | Binding energy (eV) | In LAK (eV) | Height (b/eV per atom) | Made of |
| --- | --- | --- | --- | --- |
| Ga | 1.4 ± <0.1 | 1.4 | 201 | Ga p 72%, Ga s 19% |
| Ga | 5.8 ± 0.1 | 5.9 | 149 | Ga s 69%, Ga p 24% |
| Ga | 7.4 ± 0.1 | 7.5 | 128 | Ga s 78%, Ga p 16% |
| Ga | 15.3 ± 0.1 | 15.4 | 17000 | Ga d 100% |

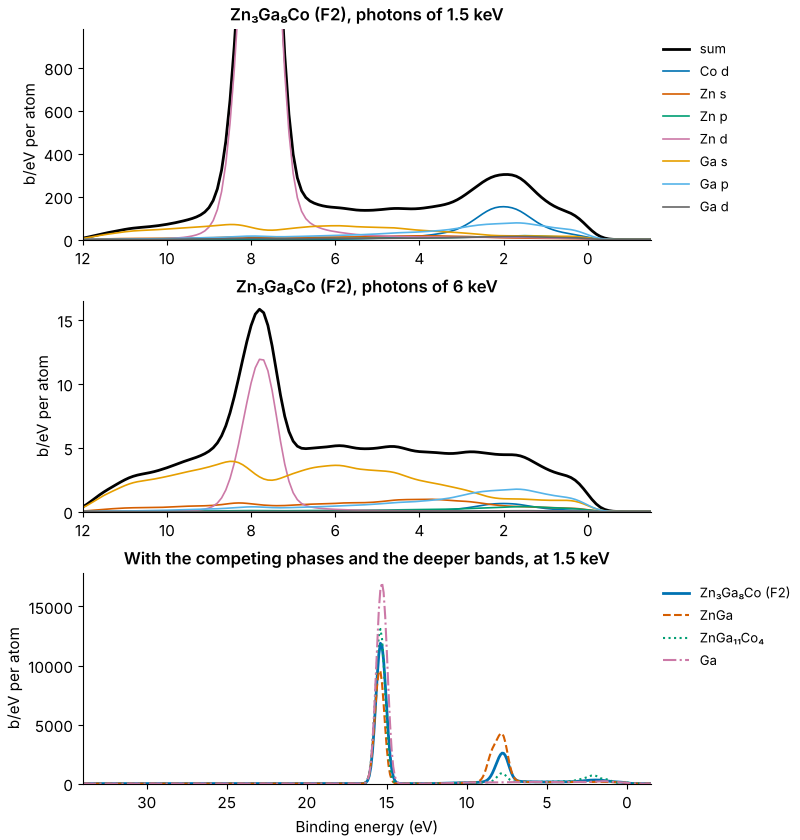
The valence photoemission of Zn3Ga8Co (F2) in r²SCAN without spin–orbit coupling, by orbital at two photon energies, and beside its competing phases. Each crystal's energies are counted from its own valence top, or Fermi level if it has no gap, and lines are drawn 0.6 eV wide. The first two panels are scaled to the upper band, so a deeper peak may run off them.

## Wall times

Each is the whole time from the start to the converged result. Like runs can differ several times over from one machine to another.

```
VASP, r²SCAN, valence states, Zn3Ga8Co (F2-567), 48 atoms, 500 eV, 6×4×4 k-points: 185.9 min on 60 virtual CPU cores (AMD EPYC)
VASP, LAK, valence states, Zn3Ga8Co (F2-567), 48 atoms, 500 eV, 6×4×4 k-points: 51.9 min on 60 virtual CPU cores (Intel(R) Xeon(R) Processor)
VASP, r²SCAN, valence states, ZnGa, 4 atoms, 500 eV, 14×12×5 k-points: 1.7 min on 16 virtual CPU cores (AMD EPYC)
VASP, LAK, valence states, ZnGa, 4 atoms, 500 eV, 14×12×5 k-points: 1.5 min on 16 virtual CPU cores (AMD EPYC)
VASP, r²SCAN, valence states, ZnGa11Co4, 16 atoms, 500 eV, 6×6×6 k-points: 18.4 min on 16 virtual CPU cores (Intel(R) Xeon(R) Processor)
VASP, LAK, valence states, ZnGa11Co4, 16 atoms, 500 eV, 6×6×6 k-points: 9.9 min on 16 virtual CPU cores (AMD EPYC)
VASP, r²SCAN, valence states, Ga, 4 atoms, 500 eV, 10×10×8 k-points: 1.0 min on 16 virtual CPU cores (AMD EPYC)
VASP, LAK, valence states, Ga, 4 atoms, 500 eV, 10×10×8 k-points: 1.5 min on 16 virtual CPU cores (AMD EPYC)
```
